# Piezoelectricity, polarisation and second harmonics: CaTi2V4O15, polymorph S12

The nominal charges in CaTi2V4O15 are Ca +2, Ti +4, V +5 and O -2.

## Strained cells

The point group 2 has no inversion centre, so a strain can polarise the crystal. The relaxed cell was strained in each of the six ways, in both senses, with the atoms held at their fractional places. Each cell gave its polarisation as a Berry phase, its stress and its forces, in r²SCAN+rVV10 in our DFT code, on a mesh of 6×4×4 k-points. Shears are engineering strains, and a positive stress is a tension. The phases are along the cell's three vectors, in cycles, and only their changes mean anything. For each cell our DFT code printed the axis, the mesh, and the electronic, ionic and total phases, and returned the stress in GPa, as xx, yy, zz, yz, xz and xy, and the forces in eV/Å:

```
strain xx +1%
b1 6×4×4 -0.59872698 88.80024566 88.20151868
b2 6×4×4 0.00000007 83.00000000 83.00000007
b3 6×4×4 0.00000002 83.00000000 83.00000002
stress 3.1111 0.6629 1.0236 0.0000 -0.3152 0.0000
O1 0.01497 -0.00600 -0.00963
O2 -0.01934 -0.02707 0.10429
O3 0.01934 -0.02707 -0.10428
O4 0.16486 0.02660 0.13909
O5 -0.01497 -0.00600 0.00963
O6 -0.02595 -0.01082 -0.02314
O7 -0.00001 -0.04463 0.00000
O8 -0.16486 0.02660 -0.13910
O9 0.25604 0.03806 0.14919
O10 -0.25604 0.03806 -0.14919
O11 -0.02767 -0.05156 -0.04438
O12 -0.00553 0.05912 -0.00750
O13 0.02595 -0.01083 0.02314
O14 0.02767 -0.05156 0.04438
O15 0.00552 0.05912 0.00750
Ca1 0.00000 -0.00912 0.00000
Ti1 -0.18115 0.02449 0.10294
Ti2 0.18116 0.02447 -0.10294
V1 0.21980 0.04138 -0.03313
V2 -0.23171 -0.06729 -0.28588
V3 -0.21980 0.04138 0.03313
V4 0.23170 -0.06729 0.28588

strain xx -1%
b1 6×4×4 -0.59476711 88.80024566 88.20547855
b2 6×4×4 0.00000007 83.00000000 83.00000007
b3 6×4×4 0.00000005 83.00000000 83.00000005
stress -3.3474 -0.7067 -1.1140 0.0000 0.3539 0.0000
O1 -0.01411 0.00403 0.01170
O2 0.01900 0.02925 -0.11357
O3 -0.01899 0.02925 0.11357
O4 -0.19300 -0.02835 -0.14557
O5 0.01411 0.00404 -0.01170
O6 0.02569 0.01375 0.02280
O7 -0.00001 0.04953 0.00000
O8 0.19300 -0.02834 0.14557
O9 -0.28245 -0.04302 -0.17032
O10 0.28245 -0.04302 0.17031
O11 0.02898 0.05647 0.04840
O12 0.00588 -0.06198 0.00636
O13 -0.02569 0.01375 -0.02280
O14 -0.02898 0.05647 -0.04840
O15 -0.00588 -0.06198 -0.00635
Ca1 0.00000 0.01092 0.00000
Ti1 0.19004 -0.02736 -0.11168
Ti2 -0.19003 -0.02738 0.11168
V1 -0.25442 -0.04630 0.03449
V2 0.26222 0.07329 0.31043
V3 0.25441 -0.04630 -0.03449
V4 -0.26223 0.07329 -0.31043

strain yy +1%
b1 6×4×4 -0.59665596 88.80024566 88.20358970
b2 6×4×4 -0.00000032 83.00000000 82.99999968
b3 6×4×4 0.00000042 83.00000000 83.00000042
stress 0.6525 2.9129 1.2773 0.0000 0.3102 0.0000
O1 0.00741 0.06732 -0.16079
O2 -0.02979 -0.02963 0.09921
O3 0.02979 -0.02962 -0.09921
O4 -0.00732 0.00904 0.00708
O5 -0.00741 0.06732 0.16079
O6 -0.01432 -0.29996 0.06416
O7 0.00000 -0.01308 0.00000
O8 0.00732 0.00905 -0.00709
O9 0.03868 -0.00051 -0.00514
O10 -0.03868 -0.00052 0.00514
O11 -0.10205 -0.07108 -0.11087
O12 0.08487 0.22025 0.00197
O13 0.01432 -0.29997 -0.06416
O14 0.10206 -0.07107 0.11087
O15 -0.08486 0.22025 -0.00197
Ca1 0.00000 -0.03083 0.00000
Ti1 0.02639 0.00453 0.05510
Ti2 -0.02639 0.00452 -0.05510
V1 -0.31297 -0.03913 -0.12340
V2 0.08963 0.16113 0.39102
V3 0.31297 -0.03913 0.12340
V4 -0.08963 0.16113 -0.39102

strain yy -1%
b1 6×4×4 -0.59692258 88.80024566 88.20332308
b2 6×4×4 0.00000005 83.00000000 83.00000005
b3 6×4×4 0.00000008 83.00000000 83.00000008
stress -0.7177 -3.0958 -1.3869 0.0000 -0.3375 0.0000
O1 -0.01005 -0.06388 0.16716
O2 0.03133 0.02990 -0.10749
O3 -0.03133 0.02990 0.10749
O4 0.00845 -0.00958 -0.00856
O5 0.01005 -0.06388 -0.16716
O6 0.01229 0.32989 -0.07642
O7 0.00000 0.01260 0.00000
O8 -0.00845 -0.00957 0.00856
O9 -0.04502 0.00062 0.00444
O10 0.04502 0.00062 -0.00444
O11 0.10840 0.07094 0.11576
O12 -0.09704 -0.24382 -0.00731
O13 -0.01229 0.32989 0.07642
O14 -0.10840 0.07096 -0.11576
O15 0.09705 -0.24382 0.00731
Ca1 0.00000 0.03384 0.00000
Ti1 -0.03240 -0.00531 -0.05857
Ti2 0.03240 -0.00533 0.05857
V1 0.33580 0.05212 0.13211
V2 -0.09576 -0.18410 -0.41674
V3 -0.33580 0.05213 -0.13211
V4 0.09576 -0.18410 0.41673

strain zz +1%
b1 6×4×4 -0.59636656 88.80024566 88.20387910
b2 6×4×4 0.00000002 83.00000000 83.00000002
b3 6×4×4 0.00000009 83.00000000 83.00000009
stress 1.0289 1.2877 2.7166 0.0000 -0.0874 0.0000
O1 -0.01046 0.06891 -0.14918
O2 -0.09095 -0.09055 0.55410
O3 0.09094 -0.09055 -0.55410
O4 -0.06908 0.02209 0.18371
O5 0.01046 0.06891 0.14918
O6 -0.03260 -0.06751 -0.04453
O7 0.00000 -0.02837 0.00000
O8 0.06908 0.02210 -0.18371
O9 0.05785 0.00543 0.08247
O10 -0.05785 0.00542 -0.08247
O11 -0.05170 -0.04830 -0.06943
O12 0.01207 0.02679 -0.10745
O13 0.03260 -0.06752 0.04453
O14 0.05170 -0.04830 0.06943
O15 -0.01206 0.02679 0.10745
Ca1 0.00000 0.02129 0.00000
Ti1 -0.00470 -0.00075 -0.01036
Ti2 0.00470 -0.00076 0.01036
V1 -0.15110 0.15519 0.35825
V2 0.10119 -0.06774 0.06972
V3 0.15110 0.15519 -0.35825
V4 -0.10118 -0.06774 -0.06972

strain zz -1%
b1 6×4×4 -0.59727050 88.80024566 88.20297516
b2 6×4×4 0.00000006 83.00000000 83.00000006
b3 6×4×4 0.00000006 83.00000000 83.00000006
stress -1.1081 -1.3760 -2.8882 0.0000 0.1019 0.0000
O1 0.01196 -0.07980 0.15974
O2 0.10401 0.10384 -0.60176
O3 -0.10401 0.10385 0.60175
O4 0.07852 -0.02394 -0.19457
O5 -0.01196 -0.07980 -0.15974
O6 0.03658 0.06711 0.05059
O7 0.00000 0.02767 0.00000
O8 -0.07852 -0.02393 0.19457
O9 -0.05980 -0.00438 -0.08138
O10 0.05980 -0.00438 0.08138
O11 0.05421 0.05300 0.07446
O12 -0.01093 -0.02323 0.11792
O13 -0.03658 0.06711 -0.05060
O14 -0.05421 0.05300 -0.07445
O15 0.01093 -0.02323 -0.11792
Ca1 0.00000 -0.02462 0.00000
Ti1 0.00047 0.00158 0.01742
Ti2 -0.00047 0.00158 -0.01742
V1 0.16632 -0.17352 -0.40027
V2 -0.11149 0.07783 -0.07043
V3 -0.16632 -0.17352 0.40028
V4 0.11150 0.07783 0.07044

strain yz +2%
b1 6×4×4 -0.59556769 88.80024566 88.20467797
b2 6×4×4 -0.00207079 83.00000000 82.99792921
b3 6×4×4 0.00456978 83.00000000 83.00456978
stress -0.0329 -0.0882 -0.0676 2.4456 -0.0185 0.6683
O1 0.01131 -0.19600 0.29037
O2 0.06213 0.14619 -0.25840
O3 0.05961 -0.14449 -0.24160
O4 -0.02746 0.02086 0.03741
O5 0.00983 0.18000 0.26281
O6 0.05803 0.19107 -0.02004
O7 -0.02873 0.00124 0.00789
O8 -0.03029 -0.02137 0.04045
O9 0.02708 0.00809 0.01405
O10 0.03233 -0.00855 0.01397
O11 -0.11450 -0.14270 -0.15015
O12 0.04307 0.06342 -0.03139
O13 0.05091 -0.17326 -0.02560
O14 -0.12479 0.14704 -0.15449
O15 0.04179 -0.06265 -0.03754
Ca1 0.03523 0.00028 0.12821
Ti1 -0.00509 0.19402 -0.12398
Ti2 0.00760 -0.18831 -0.12167
V1 -0.00439 -0.29568 0.45947
V2 -0.04425 0.78483 -0.29567
V3 -0.02729 0.27718 0.45881
V4 -0.03212 -0.78118 -0.25292

strain yz -2%
b1 6×4×4 -0.59806674 88.80024566 88.20217892
b2 6×4×4 0.00207085 83.00000000 83.00207085
b3 6×4×4 -0.00456963 83.00000000 82.99543037
stress -0.0329 -0.0882 -0.0676 -2.4456 -0.0185 -0.6683
O1 -0.00982 0.17999 -0.26281
O2 -0.05961 -0.14449 0.24159
O3 -0.06213 0.14619 0.25840
O4 0.03029 -0.02138 -0.04045
O5 -0.01131 -0.19600 -0.29038
O6 -0.05091 -0.17325 0.02560
O7 0.02873 0.00124 -0.00789
O8 0.02746 0.02087 -0.03741
O9 -0.03233 -0.00854 -0.01397
O10 -0.02708 0.00808 -0.01405
O11 0.12479 0.14704 0.15450
O12 -0.04179 -0.06265 0.03754
O13 -0.05803 0.19107 0.02004
O14 0.11450 -0.14269 0.15015
O15 -0.04307 0.06342 0.03139
Ca1 -0.03523 0.00028 -0.12821
Ti1 -0.00760 -0.18830 0.12168
Ti2 0.00510 0.19402 0.12398
V1 0.02729 0.27718 -0.45881
V2 0.03213 -0.78118 0.25292
V3 0.00439 -0.29568 -0.45947
V4 0.04425 0.78483 0.29568

strain xz +2%
b1 6×4×4 -0.59914932 88.80024566 88.20109634
b2 6×4×4 0.00000001 83.00000000 83.00000001
b3 6×4×4 0.00000011 83.00000000 83.00000011
stress -0.7354 0.6190 -0.2431 0.0000 1.8136 0.0000
O1 0.01634 0.02001 -0.08165
O2 0.11389 0.04977 -0.19394
O3 -0.11389 0.04978 0.19394
O4 0.12880 -0.04563 -0.23903
O5 -0.01634 0.02002 0.08165
O6 -0.08198 -0.02333 -0.01208
O7 0.00000 0.06115 0.00000
O8 -0.12881 -0.04561 0.23903
O9 0.21670 0.01302 0.00772
O10 -0.21670 0.01301 -0.00772
O11 -0.10428 -0.10186 -0.11449
O12 0.01069 0.07464 -0.00234
O13 0.08197 -0.02334 0.01208
O14 0.10429 -0.10186 0.11450
O15 -0.01068 0.07463 0.00233
Ca1 0.00000 0.05181 0.00000
Ti1 0.43143 -0.04160 -0.11690
Ti2 -0.43143 -0.04161 0.11690
V1 -0.22771 -0.03222 -0.36816
V2 -0.44815 0.03073 0.37241
V3 0.22771 -0.03221 0.36816
V4 0.44816 0.03073 -0.37241

strain xz -2%
b1 6×4×4 -0.59442812 88.80024566 88.20581755
b2 6×4×4 0.00000006 83.00000000 83.00000006
b3 6×4×4 0.00000008 83.00000000 83.00000008
stress 0.6027 -0.6751 0.1351 0.0000 -1.7818 0.0000
O1 -0.01470 -0.02023 0.08282
O2 -0.11164 -0.04549 0.17978
O3 0.11164 -0.04548 -0.17978
O4 -0.10887 0.03993 0.20950
O5 0.01470 -0.02023 -0.08282
O6 0.08467 0.02159 0.01929
O7 0.00000 -0.05450 0.00000
O8 0.10887 0.03993 -0.20950
O9 -0.22896 -0.01336 -0.01608
O10 0.22896 -0.01336 0.01608
O11 0.10678 0.10796 0.11832
O12 -0.00960 -0.07324 0.00590
O13 -0.08467 0.02159 -0.01929
O14 -0.10678 0.10797 -0.11832
O15 0.00961 -0.07325 -0.00590
Ca1 0.00000 -0.05523 0.00000
Ti1 -0.41385 0.04162 0.10986
Ti2 0.41386 0.04161 -0.10986
V1 0.22840 0.02066 0.35933
V2 0.44105 -0.02456 -0.34218
V3 -0.22840 0.02066 -0.35933
V4 -0.44105 -0.02457 0.34218

strain xy +2%
b1 6×4×4 -0.59791680 88.80024566 88.20232886
b2 6×4×4 -0.00332166 83.00000000 82.99667834
b3 6×4×4 0.00095718 83.00000000 83.00095718
stress -0.0131 -0.0389 -0.0319 0.6678 -0.0034 1.4132
O1 -0.03477 0.00018 0.07146
O2 -0.02155 -0.04070 0.06237
O3 -0.02080 0.03783 0.07097
O4 0.00403 -0.01864 -0.02425
O5 -0.02977 0.00436 0.07188
O6 0.01116 0.03689 0.01242
O7 -0.05350 -0.00099 0.01842
O8 0.00343 0.01832 -0.02220
O9 0.08571 0.01508 0.01752
O10 0.08538 -0.01538 0.02107
O11 -0.07449 -0.09903 -0.08133
O12 0.05983 0.15184 -0.01587
O13 0.00848 -0.03513 0.01230
O14 -0.08141 0.10834 -0.08833
O15 0.06425 -0.16932 -0.01181
Ca1 -0.05446 0.00592 0.02919
Ti1 0.03171 -0.03412 0.00966
Ti2 0.03987 0.03320 0.01038
V1 0.13291 -0.58882 -0.02198
V2 -0.13540 0.23410 -0.05980
V3 0.11420 0.59001 -0.02652
V4 -0.13480 -0.23393 -0.05556

strain xy -2%
b1 6×4×4 -0.59555226 88.80024566 88.20469340
b2 6×4×4 0.00332181 83.00000000 83.00332181
b3 6×4×4 -0.00095708 83.00000000 82.99904292
stress -0.0132 -0.0389 -0.0319 -0.6678 -0.0034 -1.4132
O1 0.02977 0.00436 -0.07188
O2 0.02080 0.03783 -0.07097
O3 0.02155 -0.04070 -0.06237
O4 -0.00343 0.01832 0.02220
O5 0.03477 0.00019 -0.07146
O6 -0.00848 -0.03513 -0.01230
O7 0.05350 -0.00099 -0.01842
O8 -0.00402 -0.01863 0.02425
O9 -0.08538 -0.01538 -0.02107
O10 -0.08570 0.01507 -0.01751
O11 0.08141 0.10834 0.08833
O12 -0.06426 -0.16932 0.01181
O13 -0.01116 0.03689 -0.01241
O14 0.07450 -0.09903 0.08133
O15 -0.05983 0.15184 0.01587
Ca1 0.05446 0.00592 -0.02919
Ti1 -0.03985 0.03321 -0.01039
Ti2 -0.03171 -0.03413 -0.00967
V1 -0.11421 0.59002 0.02652
V2 0.13479 -0.23393 0.05556
V3 -0.13291 -0.58883 0.02198
V4 0.13540 0.23410 0.05979
```

A change of one cycle is a polarisation of one electron's charge times that vector over the volume. For the strain yz the phases change by 0.00250, -0.00414, 0.00914 over 4%. Multiplying by the unstrained vectors, dividing by 312.45 Å³ and by the strain, and taking 1 e/Å² as 16.022 C/m² gives 0.007, 0.000, -0.091 C/m² along x, y and z. Here and below a 3×6 matrix has the polarisation along x, y and z as rows and the strains xx, yy, zz, yz, xz and xy as columns. With the atoms held, and averaged over the symmetry, the piezoelectric tensor e in C/m² is:

```
 0.000   0.000   0.000   0.007   0.000   0.057
 0.054  -0.004  -0.012   0.000   0.032   0.000
 0.000   0.000   0.000  -0.091   0.000  -0.019
```

Real atoms don't stay put. The strain's forces on them, Λ, shift them by Φ⁻¹Λ, where Φ is the force constants, and the Born charges turn those shifts into a polarisation. The shifts, in Å for a strain of 1, are the following for one atom of each site, along x, y and z:

| Site | xx | yy | zz | yz | xz | xy |
| --- | --- | --- | --- | --- | --- | --- |
| O1 | -0.43 -0.89 -0.75 | 0.70 -1.83 -1.30 | -0.17 -0.78 -0.23 | 0.32 1.54 0.69 | -1.09 -0.12 0.06 | -0.32 1.40 0.94 |
| O2 | -1.03 0.38 1.22 | 0.93 -0.63 0.01 | 0.06 0.78 3.33 | -0.32 1.98 0.06 | 2.22 -0.08 0.47 | -0.22 0.65 -0.36 |
| O4 | 1.13 0.21 1.76 | 1.78 1.47 1.19 | 0.80 0.55 2.97 | -0.04 1.91 0.43 | 1.16 -1.19 0.00 | 0.47 1.30 0.79 |
| O6 | 0.02 -0.70 -0.51 | 0.07 -2.33 -2.32 | 0.67 -0.59 -1.50 | -0.61 -1.80 -0.48 | -0.87 -0.10 0.38 | -1.23 -1.36 0.07 |
| O7 | 0.00 -0.44 0.00 | 0.00 -2.44 0.00 | 0.00 -1.21 0.00 | -0.27 0.00 -0.81 | 0.00 1.55 0.00 | -0.73 0.00 -1.21 |
| O9 | 0.48 0.11 0.15 | 1.18 0.29 -0.22 | 0.48 -0.43 0.38 | 0.24 0.67 -0.09 | 0.88 -0.08 -0.25 | 0.26 0.29 0.03 |
| O11 | 0.32 0.35 0.36 | 1.25 1.77 -1.75 | 0.84 0.17 0.89 | 0.35 0.16 -0.18 | 0.04 0.36 0.54 | 0.99 0.43 -0.67 |
| O12 | -0.63 0.70 -0.94 | -1.13 1.74 -1.26 | -0.50 0.25 -1.64 | 0.05 -0.61 -0.31 | -1.63 0.28 -0.54 | 0.31 -0.53 -0.25 |
| Ca1 | 0.00 -0.24 0.00 | 0.00 0.45 0.00 | 0.00 1.53 0.00 | 0.88 0.00 0.47 | 0.00 1.00 0.00 | 0.24 0.00 -0.05 |
| Ti1 | -0.53 0.15 0.78 | 0.26 0.07 -0.05 | 0.08 -0.24 0.17 | -0.16 0.00 -0.34 | 0.77 -0.03 0.41 | -0.19 -0.37 -0.16 |
| V1 | 0.32 0.37 -1.28 | -1.79 0.76 -0.42 | -0.62 0.42 -1.97 | -0.09 -1.05 0.20 | -1.44 -0.05 -0.61 | 0.35 -1.08 -0.22 |
| V2 | -0.63 -0.33 -0.38 | 0.89 -0.31 0.70 | 0.02 -0.28 1.18 | -0.04 1.96 0.18 | 0.30 -0.26 -0.01 | -0.17 1.19 0.44 |

They add this to e, in C/m²:

```
 0.000   0.000   0.000  -0.018   0.000  -0.152
 0.135   0.481   0.241   0.000  -0.202   0.000
 0.000   0.000   0.000   0.124   0.000   0.015
```

So the whole tensor is:

```
 0.000   0.000   0.000  -0.011   0.000  -0.094
 0.189   0.477   0.229   0.000  -0.170   0.000
 0.000   0.000   0.000   0.033   0.000  -0.004
```

Its largest entry has a size of 0.48 ± 0.01 C/m². Worked out again, it changes by 0.004 with every frequency raised by 0.12%, as the tests moved the first frozen mode, with its noise added in quadrature; by 0.005 with the Born charges raised by the program's estimate of their error. In quadrature those give 0.006. With the field's response in HSE06 instead it is 0.47 C/m², which the error bar leaves out.

The same shifts lower the elastic constants by ΛᵀΦ⁻¹Λ/V, from a mean of 301.2 GPa for C₁₁, C₂₂ and C₃₃ with the atoms held to 116.4. At zero field, in GPa, they are:

```
177.4   45.2   35.5    0.0  -17.5    0.0
 45.2  107.5   22.8    0.0  -10.3    0.0
 35.5   22.8   64.2    0.0   -9.9    0.0
  0.0    0.0    0.0   30.5    0.0   -7.0
-17.5  -10.3   -9.9    0.0   25.9    0.0
  0.0    0.0    0.0   -7.0    0.0   29.8
```

The response to a stress is d = e C⁻¹, in pC/N:

```
 0.00   0.00   0.00  -1.13   0.00  -3.43
-0.78   3.91   1.87   0.00  -4.82   0.00
 0.00   0.00   0.00   1.12   0.00   0.12
```

Over all directions, the largest longitudinal coefficient, the charge on two faces for a force across them, is 3.9 ± 0.1 pC/N, along (0.00, 1.00, 0.00). Worked out again, it changes by 0.06 with every frequency raised by 0.12%, as the tests moved the first frozen mode, with its noise added in quadrature; by 0.04 with the Born charges raised by the program's estimate of their error. In quadrature those give 0.07. With the field's response in HSE06 instead it is 3.8 pC/N, which the error bar leaves out. The strained cells' mesh, cutoff and step weren't tested, and aren't in these error bars. In Kelvin's form, which doubles the shear constants, the lowest eigenvalue of the elastic constants is 42.7 GPa.

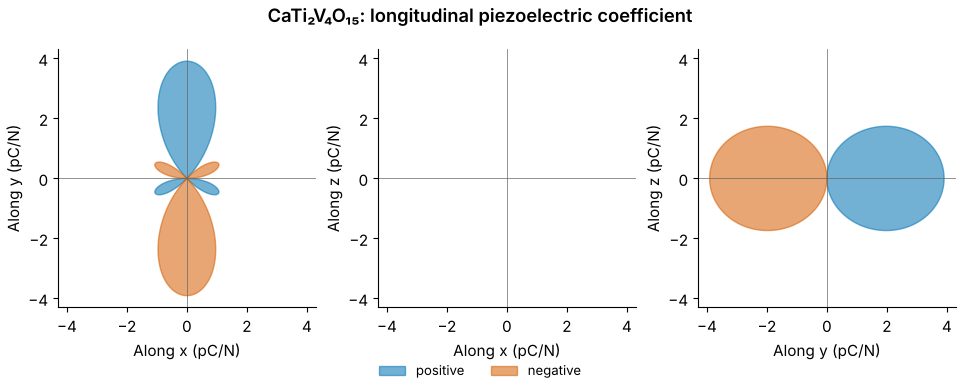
The longitudinal piezoelectric coefficient of polymorph S12 of CaTi2V4O15 in the three Cartesian planes. The distance from the centre is its size along that direction, and the colour its sign. A plane that looks empty has almost none.

## Polarisation

The point group 2 is polar. A polarisation has a meaning only against a non-polar reference, and the nearest centrosymmetric arrangement that was found in this cell needs an atom to move by 0.79 Å, so none is given.

## Second harmonics

Third-order perturbation theory in r²SCAN gives the electrons' static second-order susceptibility, half of which is the second-harmonic tensor. In pm/V, with the harmonic's polarisation as rows and the pump's pairs xx, yy, zz, yz, xz and xy as columns, it returned the susceptibility:

```
 0.0000   0.0000   0.0000  -0.2244   0.0000  -1.9971
-1.9971  -8.2568   0.4197   0.0000  -0.2244   0.0000
 0.0000   0.0000   0.0000   0.4197   0.0000  -0.2244
```

Halved and averaged over the symmetry, that is:

```
 0.000   0.000   0.000  -0.112   0.000  -0.999
-0.999  -4.128   0.210   0.000  -0.112   0.000
 0.000   0.000   0.000   0.210   0.000  -0.112
```

The largest static second-harmonic coefficient is d₂₂ = -4.13 ± 0.03 pm/V, and the root mean square for a powder is 1.98. That error bar is the program's own bound. These are the limits at long wavelength. The indices' dispersion, which decides whether the phases can be matched, isn't included.

The error bars are numerical, and rounded up. They leave out the functional's own error, which is usually the larger, and all effects of temperature.

These are this log's own runs. The modes and the unstrained crystal's tensors are from those of the earlier logs, whose wall times name their builds.

```
Our DFT code, r²SCAN+rVV10, the stress and forces of a strained cell: 22 atoms (C2 at rest), 6×4×4 k-points, 500 eV, 11 s (median of 12 runs) on one NVIDIA H100 GPU
```

## Limits

All values are at 0 K, for a single domain.
